# Ideal strength: La2GaCu10Si5Sb6, polymorph F1 (part 2 of 2)

Calculated with VASP (r²SCAN+rVV10).

La2GaCu10Si5Sb6 is treated as an alloy, with no charges.

## Ideal strength of La2GaCu10Si5Sb6, polymorph F1

Step 3:

```
point 1
DAV:  76    -0.373985452704E+03   -0.10974E-05   -0.14004E-06 27990   0.162E-02
   1 F= -.37398545E+03 E0= -.37398545E+03  d E =0.000000E+00
  in kB     -76.13019    -3.17211    -3.42664    -0.00000    -0.00000    -0.60385
  largest force 71.2 meV/Å
point 2
DAV:  16    -0.373991950038E+03   -0.76756E-06   -0.68121E-06 38040   0.253E-02
   1 F= -.37399195E+03 E0= -.37399195E+03  d E =0.000000E+00
  in kB     -75.94363    -4.27510    -4.71311    -0.00000    -0.00000     0.16137
  largest force 27.6 meV/Å
point 3
DAV:  12    -0.373992487119E+03    0.88810E-06   -0.52046E-06 35850   0.289E-02
   1 F= -.37399249E+03 E0= -.37399249E+03  d E =0.000000E+00
  in kB     -77.01303    -5.79153    -5.99920    -0.00000    -0.00000     0.02148
  largest force 9.4 meV/Å
point 4
DAV:  11    -0.373992561646E+03    0.91339E-07   -0.71729E-06 37950   0.328E-02
   1 F= -.37399256E+03 E0= -.37399256E+03  d E =0.000000E+00
  in kB     -76.51711    -5.03797    -5.14905    -0.00000    -0.00000     0.07425
  largest force 8.1 meV/Å
```

The last point's cell, positions and forces are:

```
  volume of cell :      454.09
      direct lattice vectors                 reciprocal lattice vectors
    -0.000000000 -4.029953928 -0.000000000     0.079402770 -0.248141795  0.007696515
     6.300654650  2.014976964 -0.037605371     0.158805539 -0.000000000  0.015393029
    -1.734484340  0.000000000 17.894185282     0.000333736 -0.000000000  0.055916425

 POSITION                                       TOTAL-FORCE (eV/Angst)
 -----------------------------------------------------------------------------------
      4.08151     -2.01498      6.81133         0.002357      0.000000      0.005122
      0.28193      0.00000      6.78087         0.001964      0.000000      0.001698
      4.16830      0.00000     17.13361        -0.001082      0.000000      0.000802
      0.43523     -2.01498      8.24980        -0.000183     -0.000000     -0.002742
      4.23467      0.00000      8.30653        -0.002098     -0.000000     -0.001372
      3.65938      0.00000     10.63913        -0.000449     -0.000000     -0.000216
     -0.53989     -2.01498     12.47318        -0.000305      0.000000      0.001388
      1.39350      0.00000      9.11130         0.001507      0.000000      0.000025
      1.63436     -2.01498      0.44972         0.000311      0.000000      0.000619
     -0.96492      0.00000     16.67916        -0.000790      0.000000      0.001513
      4.80808      0.00000     14.92725         0.000113     -0.000000     -0.000197
      3.10326     -0.00000      5.99396        -0.000148     -0.000000     -0.001012
      1.46257     -2.01498      5.93852        -0.001075      0.000000     -0.000129
      3.06625     -2.01498      9.14680         0.000682      0.000000      0.001226
      0.91034      0.00000      4.46707        -0.002260      0.000000      0.001420
      3.28935      0.00000     13.10239         0.004849      0.000000      0.001075
      5.36925      0.00000      4.27613        -0.000053     -0.000000     -0.006765
      2.04296     -2.01498     11.73541         0.004620     -0.000000     -0.006660
     -0.06456     -0.00000     14.15111        -0.001922      0.000000      0.002455
      1.96563     -2.01498      3.07419        -0.002836      0.000000      0.000868
     -0.75347     -0.00000     10.75737         0.003818      0.000000      0.002397
      3.31466      0.00000      0.13631         0.000691      0.000000      0.002568
      5.54302     -2.01498      1.66344        -0.006089     -0.000000     -0.002683
      2.23427     -2.01498     15.41392        -0.001620     -0.000000     -0.001400
 -----------------------------------------------------------------------------------
    total drift:                                0.002059      0.001088     -0.015092
```

Step 4:

```
point 1
DAV:  50    -0.373327285571E+03    0.60071E-06   -0.10733E-05 46725   0.418E-02
   1 F= -.37332729E+03 E0= -.37332729E+03  d E =0.000000E+00
  in kB     -88.02491    -2.26480    -4.43899    -0.00000     0.00000    -0.60105
  largest force 79.8 meV/Å
point 2
DAV:  38    -0.373327369531E+03   -0.49397E-06   -0.23969E-06 32790   0.201E-02
   1 F= -.37332737E+03 E0= -.37332737E+03  d E =0.000000E+00
  in kB     -90.80336    -5.01735    -7.20792    -0.00000     0.00000    -0.63308
  largest force 78.6 meV/Å
point 3
DAV:  14    -0.373332744246E+03   -0.66400E-06   -0.91122E-06 41640   0.285E-02
   1 F= -.37333274E+03 E0= -.37333274E+03  d E =0.000000E+00
  in kB     -87.39668    -2.03796    -2.76077    -0.00000     0.00000     0.18906
  largest force 26.8 meV/Å
point 4
DAV:  17    -0.373334351074E+03   -0.53144E-07   -0.22425E-06 28620   0.197E-02
   1 F= -.37333435E+03 E0= -.37333435E+03  d E =0.000000E+00
  in kB     -89.06590    -5.57918    -5.29076    -0.00000     0.00000     0.04493
  largest force 15.5 meV/Å
point 5
DAV:  11    -0.373334441009E+03   -0.26506E-06   -0.55299E-06 32910   0.333E-02
   1 F= -.37333444E+03 E0= -.37333444E+03  d E =0.000000E+00
  in kB     -87.72715    -3.80627    -4.08692    -0.00000     0.00000     0.09217
  largest force 11.3 meV/Å
point 6
DAV:  10    -0.373334570706E+03    0.20130E-06   -0.51904E-06 35790   0.270E-02
   1 F= -.37333457E+03 E0= -.37333457E+03  d E =0.000000E+00
  in kB     -88.07227    -4.36396    -4.55550    -0.00000     0.00000     0.11260
  largest force 4.1 meV/Å
point 7
DAV:  10    -0.373334644385E+03    0.42971E-06   -0.77780E-06 41025   0.280E-02
   1 F= -.37333464E+03 E0= -.37333464E+03  d E =0.000000E+00
  in kB     -87.79339    -4.32746    -4.47769    -0.00000     0.00000     0.10200
  largest force 4.5 meV/Å
point 8
DAV:  22    -0.373317006267E+03    0.58776E-06   -0.85117E-06 40185   0.319E-02
   1 F= -.37331701E+03 E0= -.37331701E+03  d E =0.000000E+00
  in kB     -90.44450   -12.22890   -11.72814    -0.00000     0.00000    -0.03603
  largest force 100.8 meV/Å
point 9
DAV:  19    -0.373334591533E+03   -0.82175E-06   -0.86455E-06 43185   0.303E-02
   1 F= -.37333459E+03 E0= -.37333459E+03  d E =0.000000E+00
  in kB     -87.97735    -4.75715    -4.87853    -0.00000     0.00000     0.08048
  largest force 6.0 meV/Å
```

The last point's cell, positions and forces are:

```
  volume of cell :      461.44
      direct lattice vectors                 reciprocal lattice vectors
    -0.000000000 -4.002829170  0.000000000     0.077117054 -0.249823302  0.008012465
     6.489829985  2.001414585 -0.059478753     0.154234109  0.000000000  0.016024931
    -1.847328514 -0.000000000 17.779862688     0.000515957  0.000000000  0.056297012

 POSITION                                       TOTAL-FORCE (eV/Angst)
 -----------------------------------------------------------------------------------
      4.19312     -2.00141      6.73616        -0.001770     -0.000000     -0.000097
      0.22377     -0.00000      6.74527        -0.000961     -0.000000      0.000428
      4.21015      0.00000     17.01752        -0.001430      0.000000     -0.001133
      0.38099     -2.00141      8.21787        -0.000485     -0.000000      0.000476
      4.36098      0.00000      8.22811        -0.001653     -0.000000     -0.000018
      3.74316     -0.00000     10.52852        -0.000452     -0.000000      0.000171
     -0.56053     -2.00141     12.41878        -0.001467     -0.000000      0.002389
      1.36829     -0.00000      9.09562        -0.000562     -0.000000      0.001121
      1.67555     -2.00141      0.36813        -0.001960     -0.000000      0.001504
     -1.09022     -0.00000     16.56962        -0.004062     -0.000000      0.001921
      4.90699     -0.00000     14.82415        -0.003556     -0.000000      0.001051
      3.14521     -0.00000      5.96100         0.002118      0.000000     -0.003377
      1.47137     -2.00141      5.93877        -0.000313     -0.000000      0.000379
      3.12914     -2.00141      9.04801        -0.000921      0.000000     -0.001271
      0.93851     -0.00000      4.45900         0.000051      0.000000     -0.001327
      3.41783     -0.00000     12.97423         0.004909      0.000000      0.003364
      5.58714      0.00000      4.22579         0.001314      0.000000     -0.000435
      2.08396     -2.00141     11.63317         0.003525     -0.000000      0.002574
     -0.10245     -0.00000     14.08734         0.002001      0.000000      0.000426
      1.94204     -2.00141      3.01580        -0.000019      0.000000     -0.001454
     -0.81097     -0.00000     10.71748        -0.002266     -0.000000      0.000796
      3.40863      0.00000      0.11348         0.001102      0.000000     -0.003206
      5.71250     -2.00141      1.60669         0.003323      0.000000     -0.003482
      2.26265     -2.00141     15.27330         0.003534      0.000000     -0.000799
 -----------------------------------------------------------------------------------
    total drift:                                0.022150     -0.000023      0.003971
```

Step 5:

```
point 1
DAV:  41    -0.372569219044E+03    0.32200E-05   -0.23747E-05 34365   0.609E-02
   1 F= -.37256922E+03 E0= -.37256922E+03  d E =0.000000E+00
  in kB     -92.69000    -5.98138    -8.02378     0.00000     0.00000    -1.42529
  largest force 157.3 meV/Å
point 2
DAV:  19    -0.372590995314E+03    0.68129E-06   -0.31383E-06 31335   0.255E-02
   1 F= -.37259100E+03 E0= -.37259100E+03  d E =0.000000E+00
  in kB     -90.79428    -2.14893    -2.30647     0.00000     0.00000    -0.18194
  largest force 64.8 meV/Å
point 3
DAV:  18    -0.372593895950E+03   -0.58505E-06   -0.55200E-06 35115   0.255E-02
   1 F= -.37259390E+03 E0= -.37259390E+03  d E =0.000000E+00
  in kB     -93.33217    -6.17953    -6.26683     0.00000     0.00000     0.17406
  largest force 26.1 meV/Å
point 4
DAV:  20    -0.372595150035E+03    0.77822E-06   -0.11076E-06 29070   0.139E-02
   1 F= -.37259515E+03 E0= -.37259515E+03  d E =0.000000E+00
  in kB     -93.83312    -6.27298    -6.25141     0.00000     0.00000     0.17569
  largest force 21.0 meV/Å
point 5
DAV:  13    -0.372594477960E+03   -0.83435E-06   -0.11668E-05 47640   0.270E-02
   1 F= -.37259448E+03 E0= -.37259448E+03  d E =0.000000E+00
  in kB     -92.51687    -3.65129    -4.02794     0.00000     0.00000     0.30426
  largest force 28.9 meV/Å
point 6
DAV:  15    -0.372595315395E+03    0.89038E-06   -0.50463E-06 28995   0.352E-02
   1 F= -.37259532E+03 E0= -.37259532E+03  d E =0.000000E+00
  in kB     -91.59691    -3.24071    -3.42877     0.00000     0.00000     0.26779
  largest force 13.8 meV/Å
point 7
DAV:  10    -0.372595444025E+03   -0.15309E-06   -0.11670E-05 48030   0.374E-02
   1 F= -.37259544E+03 E0= -.37259544E+03  d E =0.000000E+00
  in kB     -92.69678    -4.56005    -4.74669     0.00000     0.00000     0.31592
  largest force 19.5 meV/Å
point 8
DAV:  11    -0.372595494475E+03   -0.74568E-07   -0.23141E-06 27930   0.270E-02
   1 F= -.37259549E+03 E0= -.37259549E+03  d E =0.000000E+00
  in kB     -92.41587    -4.49994    -4.60213     0.00000     0.00000     0.21736
  largest force 14.8 meV/Å
point 9
DAV:  10    -0.372595534363E+03   -0.54036E-06   -0.76780E-06 34545   0.304E-02
   1 F= -.37259553E+03 E0= -.37259553E+03  d E =0.000000E+00
  in kB     -92.48402    -4.53296    -4.68511     0.00000     0.00000     0.26924
  largest force 10.1 meV/Å
```

The last point's cell, positions and forces are:

```
  volume of cell :      469.10
      direct lattice vectors                 reciprocal lattice vectors
    -0.000000000 -3.976623247  0.000000000     0.074932900 -0.251469636  0.008613399
     6.685038694  1.988311623 -0.107894408     0.149865800  0.000000000  0.017226798
    -2.032154017 -0.000000000 17.678873859     0.000914633  0.000000000  0.056669824

 POSITION                                       TOTAL-FORCE (eV/Angst)
 -----------------------------------------------------------------------------------
      4.27323     -1.98831      6.63534         0.001167     -0.000000      0.003820
      0.13508      0.00000      6.70605        -0.000210      0.000000     -0.001467
      4.20587     -0.00000     16.87669         0.000491      0.000000     -0.000478
      0.27444     -1.98831      8.18978        -0.001094      0.000000     -0.001295
      4.46069      0.00000      8.13287        -0.000031      0.000000     -0.000349
      3.79926     -0.00000     10.40569        -0.002448      0.000000     -0.002009
     -0.66337     -1.98831     12.37279         0.000740      0.000000     -0.001628
      1.29607     -0.00000      9.09636        -0.000985     -0.000000      0.000661
      1.72726     -1.98831      0.28601        -0.000412      0.000000     -0.000863
     -1.27637     -0.00000     16.46419        -0.001078     -0.000000      0.000169
      4.94982     -0.00000     14.69740         0.000281     -0.000000      0.000128
      3.10302     -0.00000      5.99812         0.000418     -0.000000      0.000065
      1.44042     -1.98831      5.96401         0.000767      0.000000     -0.000237
      3.18282     -1.98831      8.93547        -0.000239      0.000000     -0.002862
      0.97987     -0.00000      4.45358         0.001609     -0.000000     -0.000042
      3.48003     -0.00000     12.83281        -0.006561      0.000000     -0.003430
      5.83991     -0.00000      4.12950         0.002061      0.000000     -0.000347
      2.08003     -1.98831     11.49337        -0.000146     -0.000000      0.005173
     -0.20357     -0.00000     14.02589         0.005106      0.000000     -0.000333
      1.92022     -1.98831      2.95231         0.002486      0.000000     -0.000745
     -0.90882     -0.00000     10.68594        -0.010106      0.000000      0.000521
      3.50991      0.00000      0.06312         0.002119     -0.000000      0.001949
      5.89671     -1.98831      1.51141         0.005050     -0.000000      0.002293
      2.23718     -1.98831     15.12147         0.001014     -0.000000      0.001307
 -----------------------------------------------------------------------------------
    total drift:                                0.013974     -0.000011      0.014481
```

The table follows the longest of each kind of bond that the unstrained crystal has, which are the contacts within 1.2 times an atom's nearest distance and under 1 Å longer than the sum of the covalent radii. Together, the steps are:

| strain (%) | stress (GPa) | energy (meV/atom) | volume (Å³/atom) | space group | longest Cu–Cu (Å) | longest Cu–Ga (Å) | longest Cu–Sb (Å) | longest Cu–Si (Å) | longest Ga–Sb (Å) | longest La–Sb (Å) | longest La–Si (Å) | longest Sb–Sb (Å) | longest Sb–Si (Å) | longest Si–Si (Å) |
| --- | --- | --- | --- | --- | --- | --- | --- | --- | --- | --- | --- | --- | --- | --- |
| 0.00 | -0.008 | 0.00 | 18.131 | Cm | 2.771 | 2.621 | 2.891 | 2.585 | 2.722 | 3.620 | 3.281 | 3.141 | 2.646 | 2.538 |
| 3.00 | 2.801 | 4.73 | 18.371 | Cm | 2.756 | 2.569 | 2.883 | 2.686 | 2.721 | 3.641 | 3.271 | 3.158 | 2.671 | 2.535 |
| 6.09 | 5.308 | 18.69 | 18.634 | Cm | 2.730 | 2.541 | 2.884 | 2.806 | 2.725 | 3.706 | 3.273 | 3.164 | 2.701 | 2.526 |
| 9.27 | 7.162 | 40.46 | 18.921 | Cm | 2.765 | 2.560 | 2.938 | 2.953 | 2.735 | 3.846 | 3.280 | 3.151 | 2.739 | 2.514 |
| 12.56 | 8.316 | 67.88 | 19.227 | Cm | 2.851 | 2.586 | 3.015 | 3.116 | 2.754 | 4.025 | 3.293 | 3.115 | 2.790 | 2.521 |
| 15.94 | 8.775 | 98.67 | 19.546 | Cm | 2.898 | 2.604 | 3.314 | 3.308 | 2.776 | 4.230 | 3.303 | 3.049 | 2.862 | 2.547 |

In the relaxed steps the other five stresses stay within 0.025 GPa of the unstrained cell's. The first step's rise in stress over its strain is 93.6 GPa, where the elastic tensor, calculated separately, gives 95.8 for a very small one. The work of a step is the mean of stress times volume at its two ends, times its logarithmic strain, summed over the components. Up to step 5 that comes to 98.1 meV per atom, against a rise in energy of 98.7.

The stress was at its highest in the last relaxed step, and the steps ended there, so that stress, 8.77 GPa at a strain of 15.9%, is only a lower bound on this path's strength.

### The shear on (0 0 −1) along [0 −1 0]

In Cartesian axes the plane's normal is (0.00, 0.00, -1.00), and the side that it faces slides along (0.00, -1.00, 0.00). Each step adds a strain of 4% to the last cell.

Step 1:

```
point 1
DAV:  60    -0.374870412660E+03    0.65484E-08   -0.22111E-06 32745   0.180E-02
   1 F= -.37487041E+03 E0= -.37487041E+03  d E =0.000000E+00
  in kB       0.21277     0.90396     1.23597     1.12690   -17.07101     0.17693
  largest force 55.6 meV/Å
point 2
DAV:  17    -0.374870382178E+03    0.11047E-06   -0.11269E-05 44700   0.274E-02
   1 F= -.37487038E+03 E0= -.37487038E+03  d E =0.000000E+00
  in kB      -6.83081    -5.94588    -6.64134    -0.48991   -15.80944    -0.02648
  largest force 33.5 meV/Å
point 3
DAV:  12    -0.374873028902E+03   -0.61078E-06   -0.60819E-06 36720   0.238E-02
   1 F= -.37487303E+03 E0= -.37487303E+03  d E =0.000000E+00
  in kB     -10.12005    -9.70959   -10.00547     0.08919   -15.36291     0.19884
  largest force 29.5 meV/Å
point 4
DAV:  98    -0.374830807640E+03    0.11646E-05   -0.40346E-06 37860   0.231E-02
   1 F= -.37483081E+03 E0= -.37483081E+03  d E =0.000000E+00
  in kB       5.88529     1.89183     5.85494     4.63367   -11.39176     1.71325
  largest force 179.0 meV/Å
point 5
DAV:  33    -0.374876709483E+03   -0.56035E-06   -0.25019E-06 32490   0.182E-02
   1 F= -.37487671E+03 E0= -.37487671E+03  d E =0.000000E+00
  in kB      -8.69983    -9.57308    -9.09707     0.59838   -14.35721     0.34059
  largest force 38.5 meV/Å
point 6
DAV:  16    -0.374875959510E+03   -0.22555E-08   -0.43412E-06 33930   0.207E-02
   1 F= -.37487596E+03 E0= -.37487596E+03  d E =0.000000E+00
  in kB      -3.40612    -3.82503    -2.94438     1.27673   -13.08933     0.53088
  largest force 51.0 meV/Å
point 7
DAV:  16    -0.374878863588E+03   -0.34280E-06   -0.53581E-06 35025   0.279E-02
   1 F= -.37487886E+03 E0= -.37487886E+03  d E =0.000000E+00
  in kB      -4.58021    -5.90120    -4.99125     0.98595   -12.72483     0.45579
  largest force 45.3 meV/Å
point 8
DAV:   7    -0.374878856169E+03   -0.43871E-05   -0.68208E-06 27840   0.271E-02
   1 F= -.37487886E+03 E0= -.37487886E+03  d E =0.000000E+00
  in kB      -4.59059    -5.90659    -4.98566     0.98879   -12.72544     0.45584
  largest force 44.5 meV/Å
point 9
DAV:  42    -0.374878960764E+03   -0.59740E-05   -0.80175E-06 28005   0.522E-02
   1 F= -.37487896E+03 E0= -.37487896E+03  d E =0.000000E+00
  in kB       0.15404    -1.28085    -0.30333     0.98764   -12.71521     0.40103
  largest force 45.6 meV/Å
point 10
DAV:  18    -0.374882720589E+03   -0.11342E-05   -0.11150E-05 49740   0.280E-02
   1 F= -.37488272E+03 E0= -.37488272E+03  d E =0.000000E+00
  in kB      -9.76729    -8.37292    -8.34822    -0.34772   -10.35763    -0.05913
  largest force 51.9 meV/Å
point 11
DAV:  16    -0.374887519818E+03   -0.27976E-06   -0.11302E-05 47595   0.301E-02
   1 F= -.37488752E+03 E0= -.37488752E+03  d E =0.000000E+00
  in kB      -8.78636    -7.26476    -7.83379    -0.20115    -8.69892     0.03950
  largest force 55.6 meV/Å
point 12
DAV:  16    -0.374887647059E+03   -0.21628E-06   -0.61606E-06 37590   0.255E-02
   1 F= -.37488765E+03 E0= -.37488765E+03  d E =0.000000E+00
  in kB      -2.52895    -3.13370    -3.77129    -0.32001    -7.73891    -0.12120
  largest force 31.0 meV/Å
point 13
DAV:  15    -0.374889238129E+03   -0.22189E-06   -0.54903E-06 34740   0.355E-02
   1 F= -.37488924E+03 E0= -.37488924E+03  d E =0.000000E+00
  in kB      -4.83381    -4.80895    -5.15217     0.22648    -8.60673     0.13919
  largest force 30.8 meV/Å
point 14
DAV:  12    -0.374889562945E+03   -0.85642E-07   -0.11606E-05 43980   0.356E-02
   1 F= -.37488956E+03 E0= -.37488956E+03  d E =0.000000E+00
  in kB      -6.16813    -5.77215    -5.89871    -0.04827    -8.23705    -0.04133
  largest force 22.6 meV/Å
point 15
DAV:  10    -0.374889700818E+03   -0.73407E-06   -0.10063E-05 44670   0.295E-02
   1 F= -.37488970E+03 E0= -.37488970E+03  d E =0.000000E+00
  in kB      -4.65336    -4.71669    -4.89143    -0.08112    -8.42987     0.04395
  largest force 7.7 meV/Å
```

The last point's cell, positions and forces are:

```
  volume of cell :      437.21
      direct lattice vectors                 reciprocal lattice vectors
    -0.000122155 -4.172552961  0.000014304     0.087406502 -0.239663932  0.016084544
     5.714028312  2.086351140  0.036052625     0.174928113 -0.000005077  0.012936699
    -1.355509868  0.735771560 18.329290187    -0.000344141  0.000000197  0.054532028

 POSITION                                       TOTAL-FORCE (eV/Angst)
 -----------------------------------------------------------------------------------
      3.70673     -1.86226      7.08002        -0.001757      0.002285      0.000838
      0.41159      0.22284      6.92785        -0.001001     -0.001149     -0.000478
      4.19575      0.89701     17.54961        -0.002839      0.000620     -0.000111
      0.50051     -1.82463      8.37307        -0.000443     -0.000840     -0.001604
      3.79630      0.25683      8.52379         0.000492      0.000635     -0.000457
      3.32651      0.34977     10.91093         0.000626      0.000454      0.000983
     -0.57531     -1.96421     12.61754         0.001127      0.002520     -0.000674
      1.35087      0.27644      9.22336         0.000725     -0.000042     -0.000778
      1.65682     -1.97825      0.62999        -0.000453     -0.003183     -0.001111
     -0.43816      0.92305     17.17007        -0.001083      0.001116      0.000291
      4.56733      0.68688     15.26276        -0.001148     -0.001560      0.000055
      2.86695      0.21870      6.23047         0.000245     -0.000029     -0.000294
      1.38863     -1.87801      6.02460         0.001122     -0.000916     -0.000029
      2.81429     -1.79457      9.45075         0.000231     -0.000497     -0.000247
      0.87996      0.18507      4.55987        -0.000563     -0.001099     -0.000757
      2.89267      0.66883     13.55454        -0.001789      0.004138      0.000819
      4.77089      0.17908      4.36773         0.000462      0.000503      0.000745
      1.92613     -1.48132     12.08690        -0.001070      0.007087      0.002740
      0.13311      0.67928     14.56113         0.004424     -0.002668     -0.002136
      1.97456     -1.91698      3.25692         0.000077      0.000169     -0.001096
     -0.58411      0.15446     11.00348        -0.002267     -0.006144     -0.002202
      3.13426      0.10547      0.28823         0.001408     -0.000714      0.002323
      5.18174     -1.94191      1.80192         0.000988      0.000001      0.000317
      2.28070     -1.31189     15.99402         0.002487     -0.000686      0.002861
 -----------------------------------------------------------------------------------
    total drift:                                0.007193      0.000729      0.002564
```

Step 2:

```
point 1
DAV:  49    -0.374720248136E+03    0.36210E-06   -0.51158E-06 35835   0.230E-02
   1 F= -.37472025E+03 E0= -.37472025E+03  d E =0.000000E+00
  in kB      -4.57027    -5.15765    -3.49139     1.23291   -21.20848    -0.96647
  largest force 81.6 meV/Å
point 2
DAV:  20    -0.374726346506E+03    0.46789E-06   -0.87070E-06 43785   0.208E-02
   1 F= -.37472635E+03 E0= -.37472635E+03  d E =0.000000E+00
  in kB      -0.84771    -0.91359    -0.83349    -0.57933   -22.03688     0.57676
  largest force 50.2 meV/Å
point 3
DAV:  18    -0.374726907664E+03    0.22561E-06   -0.16581E-06 28680   0.195E-02
   1 F= -.37472691E+03 E0= -.37472691E+03  d E =0.000000E+00
  in kB      -6.38013    -6.02741    -6.77931    -0.58444   -20.68840     0.02261
  largest force 16.4 meV/Å
point 4
DAV:  12    -0.374728069245E+03   -0.50808E-06   -0.67568E-06 34185   0.287E-02
   1 F= -.37472807E+03 E0= -.37472807E+03  d E =0.000000E+00
  in kB      -6.61032    -6.57022    -6.70388     0.21626   -20.47293    -0.06856
  largest force 11.9 meV/Å
point 5
DAV:  12    -0.374728583879E+03    0.40531E-06   -0.48567E-06 32490   0.262E-02
   1 F= -.37472858E+03 E0= -.37472858E+03  d E =0.000000E+00
  in kB      -5.51262    -5.59314    -5.46129     0.41040   -20.34209    -0.08841
  largest force 10.9 meV/Å
point 6
DAV:  11    -0.374728640167E+03    0.48009E-06   -0.47312E-06 32730   0.282E-02
   1 F= -.37472864E+03 E0= -.37472864E+03  d E =0.000000E+00
  in kB      -4.91061    -4.92327    -4.94040     0.04085   -20.51288     0.00971
  largest force 6.2 meV/Å
```

The last point's cell, positions and forces are:

```
  volume of cell :      439.60
      direct lattice vectors                 reciprocal lattice vectors
     0.012080177 -4.187452021 -0.000020795     0.087089745 -0.238557592  0.025513683
     5.682814659  2.078488604  0.036229767     0.175701767  0.000506810  0.012862990
    -1.354612391  1.478169728 18.445061566    -0.000345015 -0.000001264  0.054189817

 POSITION                                       TOTAL-FORCE (eV/Angst)
 -----------------------------------------------------------------------------------
      3.69391     -1.63739      7.10005         0.000138     -0.000790     -0.000587
      0.41168      0.45796      6.96412        -0.001168     -0.003504      0.000766
      4.17387      1.68615     17.65802        -0.002116      0.001199     -0.000135
      0.50945     -1.56112      8.41427        -0.000362      0.000800      0.001326
      3.77191      0.51433      8.52693         0.000629      0.002275      0.000291
      3.37124      0.66212     10.87693        -0.001542      0.001574     -0.000504
     -0.61539     -1.54824     12.66858        -0.000215      0.002190     -0.000238
      1.33638      0.55833      9.27861         0.000822      0.000573      0.000397
      1.66501     -1.92312      0.62605         0.000228     -0.000699     -0.000028
     -0.41955     -2.45438     17.34601         0.000903     -0.003476     -0.000413
      4.52430      1.34720     15.37028         0.000868     -0.002663      0.000869
      2.85140      0.44011      6.24714        -0.000588     -0.000376     -0.001163
      1.38831     -1.67608      6.05759        -0.000621      0.000093     -0.001357
      2.79421     -1.51427      9.47675        -0.000502     -0.000382      0.000059
      0.88023      0.34571      4.58577         0.000799     -0.001021     -0.000053
      2.87659      1.27059     13.62753        -0.001919      0.000604     -0.003742
      4.76183      0.30052      4.39122         0.001331      0.000150      0.001650
      1.88961     -0.90395     12.24203        -0.000566     -0.001228      0.002808
      0.12330      1.36346     14.75092         0.003012      0.004472      0.002659
      1.96948     -1.78601      3.26601         0.000354     -0.001747      0.000191
     -0.60528      0.56460     11.07465         0.002472     -0.000522     -0.001532
      3.13475      0.16545      0.33613        -0.002144     -0.004310     -0.003924
      5.17549     -1.86660      1.82326        -0.000579      0.003292     -0.000578
      2.27993     -0.61042     16.11315         0.000767      0.003497      0.003239
 -----------------------------------------------------------------------------------
    total drift:                                0.010303      0.001867     -0.002954
```

The table follows the longest of each kind of bond that the unstrained crystal has, which are the contacts within 1.2 times an atom's nearest distance and under 1 Å longer than the sum of the covalent radii. Together, the steps are:

| strain (%) | stress (GPa) | energy (meV/atom) | volume (Å³/atom) | space group | longest Cu–Cu (Å) | longest Cu–Ga (Å) | longest Cu–Sb (Å) | longest Cu–Si (Å) | longest Ga–Sb (Å) | longest La–Sb (Å) | longest La–Si (Å) | longest Sb–Sb (Å) | longest Sb–Si (Å) | longest Si–Si (Å) |
| --- | --- | --- | --- | --- | --- | --- | --- | --- | --- | --- | --- | --- | --- | --- |
| 0.00 | 0.000 | 0.00 | 18.131 | Cm | 2.771 | 2.621 | 2.891 | 2.585 | 2.722 | 3.620 | 3.281 | 3.141 | 2.646 | 2.538 |
| 4.03 | 0.843 | 3.08 | 18.217 | P1 | 3.110 | 2.698 | 3.357 | 2.553 | 2.777 | 3.601 | 3.350 | 3.109 | 2.643 | 2.571 |
| 8.08 | 2.051 | 9.79 | 18.316 | P1 | 3.263 | 2.860 | 3.655 | 2.558 | 2.761 | 3.603 | 3.378 | 3.089 | 2.644 | 2.610 |

In the relaxed steps the other five stresses stay within 0.035 GPa of the unstrained cell's. The first step's rise in stress over its strain is 20.9 GPa, where the elastic tensor, calculated separately, gives 32.2 for a very small one. The work of a step is the mean of stress times volume at its two ends, times its logarithmic strain, summed over the components. Up to step 2 that comes to 8.5 meV per atom, against a rise in energy of 9.8.

The stress was at its highest in the last relaxed step, and the next step did not finish, so that stress, 2.05 GPa at a strain of 8.1%, is only a lower bound on this path's strength.

### All the loads

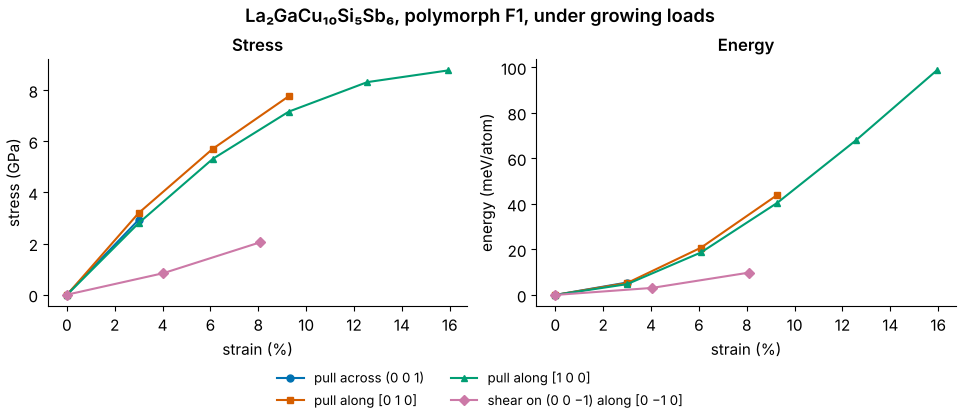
The stress (left) and the energy (right) of polymorph F1 along each load, with the other strains and the atoms relaxed at every step. A curve that ends without a peak gives only a lower bound on its strength.

These strengths are for a perfect crystal at 0 K, with its symmetry kept, and along these loads alone. The weakest direction may be another, and vibrations and flaws would lower them all. Their ranges come from the steps' size alone, and leave out the k-mesh and the functional's error.
